# Permittivity and Born charges: CsPoF3, polymorph S39

The nominal charges in CsPoF3 are Cs +1, Po +2 and F -1.

## The electrons' response

A steady field polarises the electrons while the nuclei stay where they are. Density-functional perturbation theory gives that response, local fields included, here in r²SCAN in our DFT code, starting from a mesh of 4×3×2 k-points. The cell is the one that was relaxed for the vibrations, in r²SCAN+rVV10, and the axes are its Cartesian ones. The gap in this run is 0.63 eV.

It printed the following, with the sites numbered from 0 in the order F1, F2, F3, F4, F5, F6, F7, F8, F9, F10, F11, F12, F13, F14, F15, F16, F17, F18, F19, F20, F21, F22, F23, F24, Cs1, Cs2, Cs3, Cs4, Cs5, Cs6, Cs7, Cs8, Po1, Po2, Po3, Po4, Po5, Po6, Po7, Po8.

```
  ε∞ (high-frequency dielectric tensor):
        2.948065    -0.277027    -0.082400
       -0.277027     3.831170    -0.024634
       -0.082400    -0.024634     2.662807
  Born effective charges Z* (e; rows j = field, columns β = displacement):
    site 0:
        -1.78387    0.02668   -0.61578
        -0.02325   -0.70791   -0.13613
        -0.61514   -0.02613   -1.13928
    site 1:
        -1.89094    0.10271   -0.63994
         0.14626   -0.71386    0.00643
        -0.56865    0.03148   -1.12622
    site 2:
        -1.03528    0.47657    0.26187
         0.44036   -1.93877   -0.10741
         0.20860   -0.18504   -1.14523
    site 3:
        -0.95645    0.23038   -0.05751
         0.21950   -1.94320   -0.19421
        -0.04681   -0.22780   -1.19671
    site 4:
        -1.67496    0.26621    1.16585
         0.28377   -1.67136   -0.02513
         1.07832    0.04308   -1.85756
    site 5:
        -1.75714    0.39269    1.20544
         0.48803   -1.68429   -0.27837
         1.09461   -0.11232   -1.86156
    site 6:
        -1.56958    0.15959    0.57579
         0.07118   -0.74742   -0.13402
         0.63594   -0.27552   -1.47994
    site 7:
        -0.73363    0.47781    0.08298
         0.49547   -2.51875    0.08771
         0.06198    0.03816   -0.68106
    site 8:
        -1.61182    0.26143    0.57827
         0.25457   -0.80798   -0.31241
         0.57872   -0.39007   -1.47805
    site 9:
        -0.89432    0.19884    0.16521
         0.25228   -2.09292    0.21711
         0.08155    0.25599   -1.13379
    site 10:
        -1.32341    0.07368   -0.46491
         0.10729   -0.82601    0.28124
        -0.61763    0.20578   -1.65723
    site 11:
        -1.27681    0.00049   -0.47297
        -0.09161   -0.80354    0.06698
        -0.63094    0.06554   -1.66151
    site 12:
        -1.02803    0.35626   -0.16532
         0.36405   -1.88426    0.14568
        -0.16048    0.15739   -1.18803
    site 13:
        -1.50025   -0.48303   -0.59059
        -0.44847   -1.02998   -0.20082
        -0.54067   -0.28317   -1.11010
    site 14:
        -1.42908   -0.55901   -0.53582
        -0.61680   -1.19518   -0.33922
        -0.46215   -0.32026   -1.11704
    site 15:
        -0.79437    0.59252    0.11712
         0.59160   -2.48187   -0.02792
         0.07825   -0.01037   -0.67382
    site 16:
        -1.31869   -0.16309    0.91985
        -0.24399   -2.11319    0.88097
         0.89567    0.67426   -1.87450
    site 17:
        -1.39762   -0.12327    1.02039
        -0.11925   -1.93012    0.65633
         0.95931    0.55049   -1.86633
    site 18:
        -1.08734   -0.45755    0.29109
        -0.45766   -1.30103    0.59179
         0.24724    0.65676   -1.47386
    site 19:
        -1.32681   -0.10317    0.08474
        -0.10002   -1.90967   -0.00571
         0.06133    0.00246   -0.95456
    site 20:
        -1.08967   -0.23169   -0.27880
        -0.25574   -1.02589   -0.50142
        -0.44668   -0.51559   -1.70700
    site 21:
        -1.15064   -0.43438    0.39093
        -0.35141   -1.09500    0.44056
         0.35907    0.59996   -1.50144
    site 22:
        -1.16072   -0.22295   -0.39890
        -0.13907   -0.89572   -0.31439
        -0.52986   -0.39450   -1.71633
    site 23:
        -1.60742    0.34415    0.06508
         0.32595   -1.63581    0.05125
         0.05538    0.01577   -0.95834
    site 24:
         1.47759    0.14070    0.27228
         0.13829    1.03720    0.07427
        -0.04594   -0.01759    1.17026
    site 25:
         0.88314   -0.13948    0.05431
        -0.13839    1.31207    0.03607
         0.17797    0.07108    2.20637
    site 26:
         1.70068    0.10180   -0.01247
         0.08857    1.15804    0.00525
         0.06969    0.02549    1.10209
    site 27:
         1.72840    0.10291   -0.01474
         0.07090    1.12744   -0.00600
         0.06324    0.02480    1.10687
    site 28:
         1.49547    0.13783    0.27197
         0.13311    1.06900    0.07893
        -0.04089   -0.01220    1.16135
    site 29:
         0.88245   -0.13334    0.06443
        -0.15195    1.30270   -0.00789
         0.18650    0.02084    2.21181
    site 30:
         1.69800    0.16544    0.00709
         0.19046    1.34388    0.00370
         0.08402    0.01772    1.07916
    site 31:
         1.66248    0.18106    0.01329
         0.19517    1.38070    0.00067
         0.08742    0.01590    1.08370
    site 32:
         4.68349   -0.06217   -0.26075
        -0.12957    5.42364   -0.17411
        -0.08471   -0.29209    4.83953
    site 33:
         4.82256    0.14567   -0.26279
         0.07295    5.33337   -0.20646
        -0.12139   -0.26945    5.01170
    site 34:
         0.08942   -0.23185   -0.54217
        -0.23534    0.76817   -0.05317
        -0.40891   -0.06212    0.37518
    site 35:
         0.06645   -0.22024   -0.52001
        -0.21447    0.71358   -0.08580
        -0.39735   -0.06677    0.35401
    site 36:
         5.11391   -0.29985   -0.32497
        -0.22023    5.01505    0.01464
        -0.23841    0.16756    5.08153
    site 37:
         4.83719   -0.31114   -0.30942
        -0.22154    5.24672    0.00666
        -0.21478    0.18532    4.89890
    site 38:
         0.11219   -0.36603   -0.55322
        -0.36182    1.35806   -0.30902
        -0.43784   -0.20269    0.43208
    site 39:
         0.14542   -0.39317   -0.58690
        -0.40918    1.36411   -0.22660
        -0.45558   -0.16215    0.44496
  Z* charge neutrality: 6.841e-2 e pre-enforcement
  solved inside a basis spanned on kpoints, on 6×6×4 k-points, taken by the longest dipole's decay: ε∞ is read to err by 4.2e-2, Z* by 1.6e-1 e
```

From the change between its meshes, our DFT code puts the error of ε∞ at 0.042 and that of the charges at 0.16 e.

The principal values of the electronic permittivity ε∞ are 2.632, 2.900 and 3.911, with a mean of 3.147. Their square roots, 1.622, 1.703 and 1.978, are the refractive indices well below the gap and above the vibrations.

## Born charges

A Born charge Z*(αβ) is the dipole along α that appears for each Å that the atom moves along β, which is also the force along β in a field along α. The charges have to sum to zero over the cell. Our DFT code's raw ones missed that by 0.068 e, which it took off itself. The printed tensors come to the following in e, for one atom of each site:

| Site | Atoms | Mean | Principal values of the symmetric part |
| --- | --- | --- | --- |
| F1 | 1 | -1.210 | -2.16 -0.81 -0.66 |
| F2 | 1 | -1.244 | -2.23 -0.81 -0.69 |
| F3 | 1 | -1.373 | -2.18 -1.17 -0.77 |
| F4 | 1 | -1.365 | -2.04 -1.18 -0.88 |
| F5 | 1 | -1.735 | -2.92 -1.69 -0.60 |
| F6 | 1 | -1.768 | -3.10 -1.58 -0.62 |
| F7 | 1 | -1.266 | -2.17 -0.94 -0.69 |
| F8 | 1 | -1.311 | -2.64 -0.74 -0.55 |
| F9 | 1 | -1.299 | -2.25 -0.99 -0.66 |
| F10 | 1 | -1.374 | -2.18 -1.17 -0.77 |
| F11 | 1 | -1.269 | -2.11 -0.95 -0.75 |
| F12 | 1 | -1.247 | -2.05 -0.93 -0.76 |
| F13 | 1 | -1.367 | -2.06 -1.18 -0.86 |
| F14 | 1 | -1.213 | -2.15 -0.83 -0.67 |
| F15 | 1 | -1.247 | -2.23 -0.83 -0.69 |
| F16 | 1 | -1.317 | -2.67 -0.73 -0.55 |
| F17 | 1 | -1.769 | -3.12 -1.61 -0.58 |
| F18 | 1 | -1.731 | -2.95 -1.69 -0.55 |
| F19 | 1 | -1.287 | -2.24 -0.97 -0.65 |
| F20 | 1 | -1.397 | -1.93 -1.32 -0.94 |
| F21 | 1 | -1.274 | -2.16 -0.92 -0.74 |
| F22 | 1 | -1.249 | -2.14 -0.92 -0.68 |
| F23 | 1 | -1.258 | -2.11 -0.90 -0.76 |
| F24 | 1 | -1.401 | -1.96 -1.30 -0.95 |
| Cs1 | 1 | 1.228 | 1.00 1.13 1.55 |
| Cs2 | 1 | 1.467 | 0.83 1.35 2.22 |
| Cs3 | 1 | 1.320 | 1.10 1.14 1.72 |
| Cs4 | 1 | 1.321 | 1.10 1.12 1.74 |
| Cs5 | 1 | 1.242 | 1.03 1.13 1.57 |
| Cs6 | 1 | 1.466 | 0.83 1.35 2.22 |
| Cs7 | 1 | 1.374 | 1.08 1.27 1.78 |
| Cs8 | 1 | 1.376 | 1.08 1.29 1.76 |
| Po1 | 1 | 4.982 | 4.52 4.92 5.51 |
| Po2 | 1 | 5.056 | 4.70 4.95 5.51 |
| Po3 | 1 | 0.411 | -0.31 0.67 0.87 |
| Po4 | 1 | 0.378 | -0.32 0.65 0.80 |
| Po5 | 1 | 5.070 | 4.74 4.96 5.51 |
| Po6 | 1 | 4.994 | 4.57 4.95 5.46 |
| Po7 | 1 | 0.634 | -0.36 0.79 1.47 |
| Po8 | 1 | 0.651 | -0.36 0.83 1.49 |

The mean Born charges are -1.37 on F (nominally -1), +1.35 on Cs (nominally +1) and +2.77 on Po (nominally +2). A Born charge differs from the ion's own charge because electrons shift along the bonds as their lengths change. The nominal charges are only those assumed for the formula, and needn't be the ions' own.

## The lattice's part

In a slow field the ions move too, along the modes that were calculated for the vibrations at Γ. A mode with the mass-weighted eigenvector e has the dipole p(α) = Σ Z*(αβ) e(β)/√m, summed over the atoms, and adds 4π(e²/4πε₀) p(α) p(β)/(V ω²) to the permittivity, where e²/4πε₀ = 14.400 eV Å.

For the mode that adds most, at 27 cm⁻¹ (A), |p|² is 0.02412 e²/amu, ω² is 0.00275 eV/Å²/amu and V is 955.99 Å³. So it adds 4π × 14.400 × 0.02412/(955.99 × 0.00275) = 1.661 to the trace, or 0.554 to the mean. All the real modes that carry a dipole follow.

| cm⁻¹ | Symmetry | Dipole p (e/√amu) | Δε xx | yy | zz | yz | xz | xy | Mean |
| --- | --- | --- | --- | --- | --- | --- | --- | --- | --- |
| 23.8 | A | -0.0041 0.0180 -0.0038 | 0.001 | 0.029 | 0.001 | -0.006 | 0.001 | -0.007 | 0.011 |
| 24.6 | A | -0.0110 0.0168 -0.0011 | 0.010 | 0.024 | 0.000 | -0.002 | 0.001 | -0.016 | 0.011 |
| 26.5 | A | -0.0049 0.0278 -0.0008 | 0.002 | 0.057 | 0.000 | -0.002 | 0.000 | -0.010 | 0.020 |
| 27.3 | A | 0.0327 -0.1516 0.0083 | 0.074 | 1.582 | 0.005 | -0.087 | 0.019 | -0.341 | 0.554 |
| 28.5 | A | -0.0017 0.0169 -0.0020 | 0.000 | 0.018 | 0.000 | -0.002 | 0.000 | -0.002 | 0.006 |
| 34.0 | A | -0.0082 -0.0063 0.0162 | 0.003 | 0.002 | 0.012 | -0.005 | -0.006 | 0.002 | 0.006 |
| 35.5 | A | -0.0768 0.0061 0.0451 | 0.241 | 0.002 | 0.083 | 0.011 | -0.141 | -0.019 | 0.108 |
| 38.3 | A | -0.0421 0.0507 0.0137 | 0.062 | 0.090 | 0.007 | 0.024 | -0.020 | -0.075 | 0.053 |
| 39.0 | A | 0.0432 -0.0741 -0.0153 | 0.063 | 0.186 | 0.008 | 0.038 | -0.022 | -0.108 | 0.086 |
| 39.8 | A | 0.0000 -0.0192 -0.0113 | 0.000 | 0.012 | 0.004 | 0.007 | 0.000 | 0.000 | 0.005 |
| 40.1 | A | 0.0095 -0.0220 -0.0045 | 0.003 | 0.016 | 0.001 | 0.003 | -0.001 | -0.007 | 0.006 |
| 42.4 | A | 0.0062 -0.0001 0.0049 | 0.001 | 0.000 | 0.001 | 0.000 | 0.001 | 0.000 | 0.001 |
| 44.9 | A | -0.0325 -0.0150 0.0223 | 0.027 | 0.006 | 0.013 | -0.009 | -0.019 | 0.013 | 0.015 |
| 45.2 | A | -0.0579 -0.0415 0.0479 | 0.084 | 0.043 | 0.058 | -0.050 | -0.070 | 0.060 | 0.062 |
| 47.7 | A | 0.0086 -0.0154 -0.0074 | 0.002 | 0.005 | 0.001 | 0.003 | -0.001 | -0.003 | 0.003 |
| 48.7 | A | -0.0193 -0.0284 0.1489 | 0.008 | 0.017 | 0.480 | -0.092 | -0.062 | 0.012 | 0.169 |
| 49.6 | A | -0.0227 0.0612 0.0496 | 0.011 | 0.078 | 0.051 | 0.063 | -0.024 | -0.029 | 0.047 |
| 50.7 | A | 0.0148 0.0301 -0.0492 | 0.004 | 0.018 | 0.048 | -0.030 | -0.015 | 0.009 | 0.024 |
| 53.1 | A | -0.0457 -0.0092 0.0377 | 0.038 | 0.002 | 0.026 | -0.006 | -0.031 | 0.008 | 0.022 |
| 54.0 | A | -0.0271 0.0340 -0.0101 | 0.013 | 0.020 | 0.002 | -0.006 | 0.005 | -0.016 | 0.012 |
| 56.4 | A | 0.0049 0.0242 0.0122 | 0.000 | 0.009 | 0.002 | 0.005 | 0.001 | 0.002 | 0.004 |
| 58.8 | A | -0.0343 -0.0932 0.0148 | 0.018 | 0.129 | 0.003 | -0.021 | -0.008 | 0.048 | 0.050 |
| 61.7 | A | 0.0291 -0.0808 0.0510 | 0.011 | 0.088 | 0.035 | -0.056 | 0.020 | -0.032 | 0.045 |
| 63.7 | A | -0.0301 0.0156 0.0331 | 0.011 | 0.003 | 0.014 | 0.007 | -0.013 | -0.006 | 0.009 |
| 66.0 | A | 0.0030 0.0073 -0.0186 | 0.000 | 0.001 | 0.004 | -0.002 | -0.001 | 0.000 | 0.002 |
| 67.1 | A | 0.0527 0.0922 0.0627 | 0.032 | 0.097 | 0.045 | 0.066 | 0.038 | 0.055 | 0.058 |
| 68.2 | A | 0.0835 -0.0328 -0.1241 | 0.077 | 0.012 | 0.170 | 0.045 | -0.115 | -0.030 | 0.086 |
| 69.1 | A | 0.0572 -0.0579 -0.0708 | 0.035 | 0.036 | 0.054 | 0.044 | -0.044 | -0.036 | 0.042 |
| 70.8 | A | -0.0262 -0.1010 0.0198 | 0.007 | 0.105 | 0.004 | -0.021 | -0.005 | 0.027 | 0.039 |
| 71.2 | A | -0.0419 -0.1133 0.0089 | 0.018 | 0.130 | 0.001 | -0.010 | -0.004 | 0.048 | 0.050 |
| 72.8 | A | 0.1964 0.0250 -0.2115 | 0.374 | 0.006 | 0.434 | -0.051 | -0.403 | 0.048 | 0.271 |
| 75.1 | A | 0.0821 -0.1364 0.0971 | 0.062 | 0.170 | 0.086 | -0.121 | 0.073 | -0.102 | 0.106 |
| 76.7 | A | -0.0751 -0.0203 0.0312 | 0.049 | 0.004 | 0.009 | -0.006 | -0.021 | 0.013 | 0.020 |
| 78.8 | A | -0.1290 0.0596 -0.0535 | 0.138 | 0.029 | 0.024 | -0.026 | 0.057 | -0.064 | 0.064 |
| 81.1 | A | -0.0375 -0.1564 -0.0037 | 0.011 | 0.192 | 0.000 | 0.005 | 0.001 | 0.046 | 0.068 |
| 85.2 | A | -0.0844 -0.0403 -0.0541 | 0.051 | 0.012 | 0.021 | 0.015 | 0.032 | 0.024 | 0.028 |
| 85.8 | A | 0.0355 -0.0016 0.0403 | 0.009 | 0.000 | 0.011 | 0.000 | 0.010 | 0.000 | 0.007 |
| 89.5 | A | -0.1311 -0.0463 0.0873 | 0.110 | 0.014 | 0.049 | -0.026 | -0.074 | 0.039 | 0.058 |
| 91.1 | A | -0.0804 -0.0274 -0.1927 | 0.040 | 0.005 | 0.230 | 0.033 | 0.096 | 0.014 | 0.092 |
| 92.7 | A | -0.2110 -0.0632 -0.2670 | 0.266 | 0.024 | 0.427 | 0.101 | 0.337 | 0.080 | 0.239 |
| 94.1 | A | 0.3015 0.0716 0.0336 | 0.529 | 0.030 | 0.007 | 0.014 | 0.059 | 0.126 | 0.188 |
| 95.3 | A | 0.0027 -0.0159 -0.0527 | 0.000 | 0.001 | 0.016 | 0.005 | -0.001 | 0.000 | 0.006 |
| 96.9 | A | -0.0127 -0.0002 -0.0377 | 0.001 | 0.000 | 0.008 | 0.000 | 0.003 | 0.000 | 0.003 |
| 105.9 | A | 0.1217 0.0425 -0.0676 | 0.068 | 0.008 | 0.021 | -0.013 | -0.038 | 0.024 | 0.032 |
| 106.8 | A | 0.0114 -0.0031 -0.0069 | 0.001 | 0.000 | 0.000 | 0.000 | 0.000 | 0.000 | 0.000 |
| 109.7 | A | 0.0510 0.0377 -0.0549 | 0.011 | 0.006 | 0.013 | -0.009 | -0.012 | 0.008 | 0.010 |
| 111.6 | A | -0.0755 0.0438 0.0530 | 0.024 | 0.008 | 0.012 | 0.010 | -0.017 | -0.014 | 0.014 |
| 114.0 | A | -0.0410 0.0339 0.0829 | 0.007 | 0.005 | 0.027 | 0.011 | -0.013 | -0.006 | 0.013 |
| 116.3 | A | -0.0390 0.1631 0.0010 | 0.006 | 0.101 | 0.000 | 0.001 | 0.000 | -0.024 | 0.036 |
| 118.6 | A | -0.0388 0.0391 0.0629 | 0.005 | 0.006 | 0.014 | 0.009 | -0.009 | -0.006 | 0.009 |
| 119.2 | A | -0.0122 0.0556 -0.0011 | 0.001 | 0.011 | 0.000 | 0.000 | 0.000 | -0.002 | 0.004 |
| 127.1 | A | -0.0075 -0.0540 0.0349 | 0.000 | 0.009 | 0.004 | -0.006 | -0.001 | 0.001 | 0.004 |
| 129.8 | A | 0.0157 0.0918 -0.0478 | 0.001 | 0.026 | 0.007 | -0.013 | -0.002 | 0.004 | 0.011 |
| 130.4 | A | 0.0375 0.0407 -0.0312 | 0.004 | 0.005 | 0.003 | -0.004 | -0.004 | 0.005 | 0.004 |
| 130.5 | A | -0.0283 -0.0277 0.0388 | 0.002 | 0.002 | 0.005 | -0.003 | -0.003 | 0.002 | 0.003 |
| 131.2 | A | -0.0062 0.0415 0.0254 | 0.000 | 0.005 | 0.002 | 0.003 | 0.000 | -0.001 | 0.002 |
| 135.0 | A | -0.0832 0.3271 0.0069 | 0.020 | 0.302 | 0.000 | 0.006 | -0.002 | -0.077 | 0.107 |
| 137.5 | A | 0.1355 -0.0557 0.0870 | 0.050 | 0.008 | 0.021 | -0.013 | 0.032 | -0.021 | 0.026 |
| 139.1 | A | 0.0690 -0.0283 -0.2311 | 0.013 | 0.002 | 0.142 | 0.017 | -0.042 | -0.005 | 0.052 |
| 144.1 | A | 0.0008 -0.0866 -0.0693 | 0.000 | 0.019 | 0.012 | 0.015 | 0.000 | 0.000 | 0.010 |
| 146.0 | A | -0.0030 -0.3550 -0.0169 | 0.000 | 0.304 | 0.001 | 0.014 | 0.000 | 0.003 | 0.102 |
| 149.0 | A | 0.2067 -0.2927 0.0556 | 0.099 | 0.199 | 0.007 | -0.038 | 0.027 | -0.140 | 0.102 |
| 150.5 | A | -0.0766 0.1149 -0.0026 | 0.013 | 0.030 | 0.000 | -0.001 | 0.000 | -0.020 | 0.014 |
| 150.8 | A | 0.0709 -0.2663 0.0076 | 0.011 | 0.161 | 0.000 | -0.005 | 0.001 | -0.043 | 0.057 |
| 151.8 | A | -0.0888 -0.0800 0.0398 | 0.018 | 0.014 | 0.004 | -0.007 | -0.008 | 0.016 | 0.012 |
| 160.0 | A | -0.1392 0.0307 0.0992 | 0.039 | 0.002 | 0.020 | 0.006 | -0.028 | -0.009 | 0.020 |
| 160.7 | A | -0.0446 0.1552 -0.0463 | 0.004 | 0.048 | 0.004 | -0.014 | 0.004 | -0.014 | 0.019 |
| 163.0 | A | -0.0146 0.1816 -0.0893 | 0.000 | 0.064 | 0.015 | -0.031 | 0.003 | -0.005 | 0.027 |
| 167.6 | A | 0.0550 -0.3240 -0.0733 | 0.006 | 0.192 | 0.010 | 0.044 | -0.007 | -0.033 | 0.069 |
| 184.8 | A | 0.1363 -0.4595 -0.0059 | 0.028 | 0.318 | 0.000 | 0.004 | -0.001 | -0.094 | 0.115 |
| 186.5 | A | 0.0171 -0.0739 0.1234 | 0.000 | 0.008 | 0.023 | -0.014 | 0.003 | -0.002 | 0.010 |
| 189.8 | A | 0.2003 -0.7768 0.0001 | 0.057 | 0.862 | 0.000 | 0.000 | 0.000 | -0.222 | 0.307 |
| 191.9 | A | -0.0973 0.1286 -0.0071 | 0.013 | 0.023 | 0.000 | -0.001 | 0.001 | -0.017 | 0.012 |
| 206.7 | A | -0.1725 0.6162 -0.0177 | 0.036 | 0.457 | 0.000 | -0.013 | 0.004 | -0.128 | 0.165 |
| 208.6 | A | 0.0861 0.0406 -0.2166 | 0.009 | 0.002 | 0.056 | -0.010 | -0.022 | 0.004 | 0.022 |
| 214.7 | A | 0.0337 -0.2274 -0.0722 | 0.001 | 0.058 | 0.006 | 0.018 | -0.003 | -0.009 | 0.022 |
| 215.1 | A | -0.1107 0.3168 -0.0355 | 0.014 | 0.112 | 0.001 | -0.013 | 0.004 | -0.039 | 0.042 |
| 219.9 | A | -0.0957 -0.3906 -0.0351 | 0.010 | 0.162 | 0.001 | 0.015 | 0.004 | 0.040 | 0.058 |
| 220.3 | A | -0.2448 0.3708 -0.0166 | 0.064 | 0.146 | 0.000 | -0.007 | 0.004 | -0.096 | 0.070 |
| 224.2 | A | 0.0349 0.1832 0.0411 | 0.001 | 0.034 | 0.002 | 0.008 | 0.001 | 0.007 | 0.012 |
| 225.3 | A | 0.2784 -0.1072 -0.0905 | 0.079 | 0.012 | 0.008 | 0.010 | -0.026 | -0.030 | 0.033 |
| 233.5 | A | -0.0946 0.0342 -0.4020 | 0.008 | 0.001 | 0.153 | -0.013 | 0.036 | -0.003 | 0.054 |
| 236.4 | A | -0.0206 0.1733 -0.0074 | 0.000 | 0.028 | 0.000 | -0.001 | 0.000 | -0.003 | 0.009 |
| 248.0 | A | -0.0776 0.2329 -0.0069 | 0.005 | 0.045 | 0.000 | -0.001 | 0.000 | -0.015 | 0.017 |
| 249.6 | A | -0.0786 -0.1353 0.0209 | 0.005 | 0.015 | 0.000 | -0.002 | -0.001 | 0.009 | 0.007 |
| 250.9 | A | 0.2287 -0.2133 -0.0054 | 0.043 | 0.037 | 0.000 | 0.001 | -0.001 | -0.040 | 0.027 |
| 254.1 | A | -0.0737 0.4317 0.0222 | 0.004 | 0.149 | 0.000 | 0.008 | -0.001 | -0.025 | 0.051 |
| 263.9 | A | -0.0990 0.4870 0.0233 | 0.007 | 0.175 | 0.000 | 0.008 | -0.002 | -0.036 | 0.061 |
| 266.6 | A | 0.0117 0.0303 0.0831 | 0.000 | 0.001 | 0.005 | 0.002 | 0.001 | 0.000 | 0.002 |
| 268.5 | A | -0.2366 0.2256 -0.0113 | 0.040 | 0.036 | 0.000 | -0.002 | 0.002 | -0.038 | 0.025 |
| 269.7 | A | -0.3512 -0.1366 0.0025 | 0.087 | 0.013 | 0.000 | 0.000 | -0.001 | 0.034 | 0.033 |
| 281.3 | A | 0.2540 0.0599 -0.0508 | 0.042 | 0.002 | 0.002 | -0.002 | -0.008 | 0.010 | 0.015 |
| 283.2 | A | -0.0440 0.2950 0.0100 | 0.001 | 0.056 | 0.000 | 0.002 | 0.000 | -0.008 | 0.019 |
| 295.0 | A | 0.3729 0.2357 -0.0603 | 0.082 | 0.033 | 0.002 | -0.008 | -0.013 | 0.052 | 0.039 |
| 295.4 | A | 0.3054 -0.1413 -0.0053 | 0.055 | 0.012 | 0.000 | 0.000 | -0.001 | -0.025 | 0.022 |
| 314.1 | A | -0.1547 -0.0092 0.7203 | 0.012 | 0.000 | 0.271 | -0.003 | -0.058 | 0.001 | 0.094 |
| 317.8 | A | 0.0125 -0.1369 0.0926 | 0.000 | 0.010 | 0.004 | -0.006 | 0.001 | -0.001 | 0.005 |
| 330.1 | A | -0.6916 -0.2008 1.0529 | 0.226 | 0.019 | 0.524 | -0.100 | -0.344 | 0.066 | 0.256 |
| 340.3 | A | -0.0881 0.1804 -0.0914 | 0.003 | 0.014 | 0.004 | -0.007 | 0.004 | -0.007 | 0.007 |
| 347.0 | A | -0.1529 -0.0703 -0.8876 | 0.010 | 0.002 | 0.337 | 0.027 | 0.058 | 0.005 | 0.116 |
| 351.2 | A | -0.8131 -0.1676 0.3154 | 0.276 | 0.012 | 0.042 | -0.022 | -0.107 | 0.057 | 0.110 |
| 353.1 | A | 0.2097 0.1668 -0.0618 | 0.018 | 0.011 | 0.002 | -0.004 | -0.005 | 0.014 | 0.010 |
| 363.3 | A | 0.1493 0.4531 0.0285 | 0.009 | 0.080 | 0.000 | 0.005 | 0.002 | 0.026 | 0.030 |
| 368.0 | A | 0.4077 0.0316 0.0529 | 0.063 | 0.000 | 0.001 | 0.001 | 0.008 | 0.005 | 0.022 |
| 370.8 | A | -0.7376 -0.2734 -0.5780 | 0.204 | 0.028 | 0.125 | 0.059 | 0.160 | 0.076 | 0.119 |
| 371.3 | A | -0.3730 0.1744 -0.2307 | 0.052 | 0.011 | 0.020 | -0.015 | 0.032 | -0.024 | 0.028 |
| 382.9 | A | -0.0586 -0.0532 0.1082 | 0.001 | 0.001 | 0.004 | -0.002 | -0.002 | 0.001 | 0.002 |
| 384.3 | A | -0.0820 -0.0643 0.1410 | 0.002 | 0.001 | 0.007 | -0.003 | -0.004 | 0.002 | 0.004 |
| 414.0 | A | 0.0182 -0.0233 -0.0511 | 0.000 | 0.000 | 0.001 | 0.000 | 0.000 | 0.000 | 0.000 |
| 416.8 | A | -0.0048 0.0518 -0.1686 | 0.000 | 0.001 | 0.008 | -0.003 | 0.000 | 0.000 | 0.003 |
| 422.5 | A | 0.1128 -0.2245 -0.0461 | 0.004 | 0.015 | 0.001 | 0.003 | -0.001 | -0.007 | 0.006 |
| 424.7 | A | 0.1323 0.1092 -0.0826 | 0.005 | 0.003 | 0.002 | -0.003 | -0.003 | 0.004 | 0.003 |
| 431.6 | A | -0.0671 0.0343 0.0746 | 0.001 | 0.000 | 0.002 | 0.001 | -0.001 | -0.001 | 0.001 |
| 472.4 | A | 0.0767 -0.0322 -0.0473 | 0.001 | 0.000 | 0.001 | 0.000 | -0.001 | -0.001 | 0.001 |
| 473.4 | A | 0.0739 0.0629 -0.0505 | 0.001 | 0.001 | 0.001 | -0.001 | -0.001 | 0.001 | 0.001 |
| 495.7 | A | 0.1174 -0.3441 0.0098 | 0.003 | 0.025 | 0.000 | -0.001 | 0.000 | -0.008 | 0.009 |
| 497.0 | A | -0.0106 0.2438 -0.0110 | 0.000 | 0.012 | 0.000 | -0.001 | 0.000 | -0.001 | 0.004 |

With ε∞, the static permittivity is:

```
 7.433  -1.332  -0.831
-1.332  11.720  -0.278
-0.831  -0.278   7.075
```

Its principal values are 6.19, 7.94 and 12.10, with a mean of 8.74, of which the lattice gives 64%. It is the value at fixed cell shape, harmonic and at 0 K.

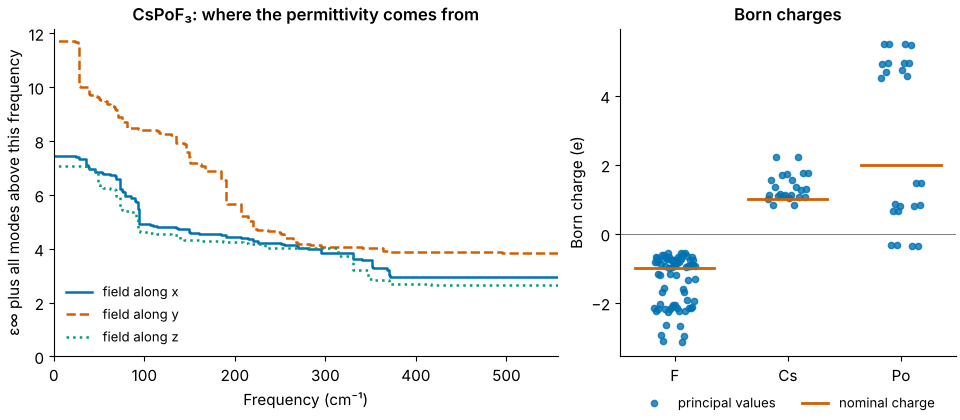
Left: the diagonal entries of the permittivity of polymorph S39 of CsPoF3, as ε∞ plus what each real polar mode adds, summed from the highest mode down, so that they reach the static values at zero frequency. Right: the three principal values of the Born charge of each site, by element.

## Longitudinal modes

A long longitudinal wave of polarisation carries its own field, which stiffens it. For a wave along the unit vector q, the dynamical matrix gains 4π(e²/4πε₀) (q·p)(q·p)′/(V q·ε∞·q) between any two polar modes. The table has the polar modes' frequencies in cm⁻¹, in order, without that field and for waves along each axis. A row needn't be one mode throughout, since the field mixes them.

| No field | q along x | q along y | q along z |
| --- | --- | --- | --- |
| 23.8 | 23.8 | 23.8 | 23.8 |
| 24.6 | 24.7 | 24.7 | 24.6 |
| 26.5 | 26.5 | 26.5 | 26.5 |
| 27.3 | 27.5 | 28.5 | 27.3 |
| 28.5 | 28.5 | 29.4 | 28.5 |
| 34.0 | 34.0 | 34.0 | 34.0 |
| 35.5 | 36.0 | 35.5 | 35.7 |
| 38.3 | 38.4 | 38.4 | 38.3 |
| 39.0 | 39.2 | 39.4 | 39.0 |
| 39.8 | 39.8 | 39.8 | 39.8 |
| 40.1 | 40.1 | 40.2 | 40.1 |
| 42.4 | 42.4 | 42.4 | 42.4 |
| 44.9 | 44.9 | 44.9 | 44.9 |
| 45.2 | 45.5 | 45.3 | 45.3 |
| 47.7 | 47.7 | 47.7 | 47.7 |
| 48.7 | 48.8 | 48.8 | 49.5 |
| 49.6 | 49.7 | 49.8 | 50.2 |
| 50.7 | 50.7 | 50.8 | 51.2 |
| 53.1 | 53.2 | 53.1 | 53.3 |
| 54.0 | 54.0 | 54.0 | 54.0 |
| 56.4 | 56.4 | 56.4 | 56.4 |
| 58.8 | 58.8 | 59.1 | 58.8 |
| 61.7 | 61.7 | 62.0 | 61.8 |
| 63.7 | 63.7 | 63.7 | 63.7 |
| 66.0 | 66.0 | 66.0 | 66.0 |
| 67.1 | 67.2 | 67.4 | 67.2 |
| 68.2 | 68.5 | 68.3 | 68.7 |
| 69.1 | 69.3 | 69.2 | 69.5 |
| 70.8 | 70.8 | 70.9 | 70.8 |
| 71.2 | 71.3 | 71.9 | 71.2 |
| 72.8 | 74.1 | 72.9 | 74.4 |
| 75.1 | 75.5 | 75.9 | 76.4 |
| 76.7 | 77.0 | 76.8 | 77.0 |
| 78.8 | 79.7 | 78.9 | 79.1 |
| 81.1 | 81.2 | 82.1 | 81.1 |
| 85.2 | 85.4 | 85.2 | 85.3 |
| 85.8 | 85.9 | 85.8 | 85.9 |
| 89.5 | 89.8 | 89.6 | 89.6 |
| 91.1 | 91.2 | 91.1 | 91.6 |
| 92.7 | 93.2 | 92.9 | 94.0 |
| 94.1 | 95.3 | 94.2 | 95.2 |
| 95.3 | 96.8 | 95.3 | 96.7 |
| 96.9 | 101.4 | 96.9 | 100.0 |
| 105.9 | 106.8 | 106.0 | 106.3 |
| 106.8 | 107.5 | 106.8 | 106.8 |
| 109.7 | 110.0 | 109.7 | 109.9 |
| 111.6 | 112.2 | 111.7 | 111.8 |
| 114.0 | 114.1 | 114.0 | 114.5 |
| 116.3 | 116.4 | 116.8 | 116.3 |
| 118.6 | 118.8 | 118.7 | 118.9 |
| 119.2 | 119.2 | 119.2 | 119.2 |
| 127.1 | 127.1 | 127.2 | 127.2 |
| 129.8 | 129.8 | 129.9 | 129.9 |
| 130.4 | 130.4 | 130.4 | 130.4 |
| 130.5 | 130.6 | 130.6 | 130.6 |
| 131.2 | 131.2 | 131.2 | 131.2 |
| 135.0 | 135.2 | 136.4 | 135.0 |
| 137.5 | 138.1 | 137.6 | 137.6 |
| 139.1 | 139.4 | 139.1 | 141.6 |
| 144.1 | 144.1 | 144.1 | 144.5 |
| 146.0 | 146.0 | 147.1 | 146.0 |
| 149.0 | 150.0 | 149.8 | 149.2 |
| 150.5 | 150.6 | 150.5 | 150.5 |
| 150.8 | 151.2 | 151.7 | 150.8 |
| 151.8 | 152.7 | 153.7 | 151.9 |
| 160.0 | 160.5 | 160.0 | 160.3 |
| 160.7 | 161.1 | 161.0 | 160.8 |
| 163.0 | 163.0 | 163.5 | 163.3 |
| 167.6 | 167.7 | 169.3 | 167.8 |
| 184.8 | 185.3 | 185.8 | 184.8 |
| 186.5 | 186.5 | 186.5 | 186.9 |
| 189.8 | 190.8 | 191.8 | 189.8 |
| 191.9 | 192.4 | 198.2 | 191.9 |
| 206.7 | 207.3 | 208.5 | 206.7 |
| 208.6 | 208.8 | 211.6 | 209.7 |
| 214.7 | 214.7 | 214.8 | 214.9 |
| 215.1 | 215.3 | 217.1 | 215.1 |
| 219.9 | 219.9 | 220.1 | 219.9 |
| 220.3 | 221.5 | 223.8 | 220.3 |
| 224.2 | 224.2 | 225.2 | 224.2 |
| 225.3 | 227.7 | 233.3 | 225.5 |
| 233.5 | 233.8 | 234.3 | 236.4 |
| 236.4 | 236.5 | 239.2 | 237.3 |
| 248.0 | 248.0 | 248.6 | 248.0 |
| 249.6 | 249.7 | 249.9 | 249.6 |
| 250.9 | 251.9 | 251.6 | 250.9 |
| 254.1 | 254.2 | 258.6 | 254.1 |
| 263.9 | 264.1 | 266.6 | 264.0 |
| 266.6 | 266.6 | 267.7 | 266.8 |
| 268.5 | 268.8 | 269.5 | 268.5 |
| 269.7 | 272.5 | 278.4 | 269.7 |
| 281.3 | 282.5 | 281.4 | 281.4 |
| 283.2 | 283.2 | 290.0 | 283.2 |
| 295.0 | 295.2 | 295.3 | 295.1 |
| 295.4 | 299.3 | 303.8 | 295.4 |
| 314.1 | 314.4 | 314.1 | 317.3 |
| 317.8 | 317.8 | 318.8 | 318.1 |
| 330.1 | 335.4 | 331.5 | 338.8 |
| 340.3 | 340.4 | 341.2 | 340.5 |
| 347.0 | 347.1 | 347.1 | 350.8 |
| 351.2 | 353.0 | 351.7 | 353.1 |
| 353.1 | 359.2 | 353.9 | 363.2 |
| 363.3 | 363.5 | 367.2 | 364.7 |
| 368.0 | 368.6 | 368.1 | 368.1 |
| 370.8 | 371.2 | 371.1 | 371.2 |
| 371.3 | 382.9 | 377.9 | 382.7 |
| 382.9 | 384.2 | 383.1 | 384.0 |
| 384.3 | 412.6 | 384.7 | 412.1 |
| 414.0 | 414.2 | 414.0 | 414.4 |
| 416.8 | 416.8 | 416.9 | 422.0 |
| 422.5 | 423.3 | 423.6 | 423.6 |
| 424.7 | 427.4 | 425.4 | 428.7 |
| 431.6 | 432.2 | 431.6 | 433.8 |
| 472.4 | 472.6 | 472.5 | 472.5 |
| 473.4 | 473.7 | 473.5 | 473.6 |
| 495.7 | 496.1 | 496.4 | 495.7 |
| 497.0 | 497.0 | 499.6 | 497.0 |

The Lyddane–Sachs–Teller relation checks the bookkeeping: the product of the squared frequencies with the field, over that without it, has to equal ε(0)/ε∞ along q. Along x the product is 2.521, and 7.433/2.948 = 2.521. Along y the product is 3.059, and 11.720/3.831 = 3.059. Along z the product is 2.657, and 7.075/2.663 = 2.657.

Over all directions the highest polar vibration reaches 500 cm⁻¹, against 497 without the field.

## Error bars

The mean of ε∞ is 3.15 ± 0.05. Worked out again, it changes by 0.042 with ε∞ raised by the program's estimate of its error.

The mean static permittivity is 8.74 ± 0.34. Worked out again, it changes by 0.010 with every frequency raised by 0.04%, as the tests moved the first frozen mode, with its noise added in quadrature; by 0.335 with the Born charges raised by the program's estimate of their error; by 0.042 with ε∞ raised by the program's estimate of its error. In quadrature those give 0.338.

The error bars are numerical, and rounded up. They leave out the functional's own error, which is usually the larger, and all effects of temperature.

```
Our DFT code, r²SCAN, ε∞ and the Born charges: 40 atoms (P1 at rest), 4×3×2 k-points, 500 eV, 4.4 min on one NVIDIA GB200 GPU
```

## Limits

The static value is harmonic, at 0 K and fixed cell shape, and leaves out any conduction by ions or electrons. The gap in r²SCAN is 0.63 eV. Such functionals usually make gaps too narrow, which makes ε∞ too high.
